# Polymorphs under pressure: Mg2SbP3O12, polymorph F1

DFT here is VASP in r²SCAN+rVV10.

The nominal charges in Mg2SbP3O12 are Mg +2, Sb +5, P +5 and O -2.

## The polymorphs of Mg2SbP3O12 under pressure

Pressure favours the denser polymorph, since its free energy rises at a rate equal to its volume. All are counted from F1, which has the lowest free energy at 300 K among those calculated in DFT, though it need not have the lowest static energy. To first order, one that lies ΔF above it and differs in volume by ΔV overtakes it at P = −ΔF/ΔV, where one GPa times one Å³ is 6.2415 meV. The static energy ΔE gives a second estimate, without vibrations or the orderings' entropy.

No new runs are needed for this. A static energy is that of the polymorph's lowest state, as it was relaxed for the ranking in r²SCAN+rVV10, with no spin–orbit coupling, and a volume is the mean over its states by their shares at 300 K. The free energies are those of the polymorphs' ranking, which adds the learned potential's harmonic vibrations and the orderings' entropy to DFT's energies. A relaxation settles a volume only roughly, so a ΔV within a chosen 0.5%, here 0.055 Å³/atom, is taken to leave the crossing unresolved.

| polymorph | volume (Å³/atom) | ΔV (Å³/atom) | ΔF at 300 K (meV/atom) | static ΔE (meV/atom) | crossing at 300 K (GPa) | static crossing (GPa) |
| --- | --- | --- | --- | --- | --- | --- |
| F1 | 10.974 | 0.000 | 0.00 | 0.00 | — | — |
| S3 | 12.160 | +1.186 | +7.16 | +9.86 | none | none |
| S2 | 13.418 | +2.444 | +11.99 | +14.36 | none | none |
| S4 | 13.613 | +2.639 | +14.64 | +17.00 | none | none |
| S57 | 12.184 | +1.210 | +17.52 | +22.73 | none | none |
| S13 | 13.542 | +2.568 | +17.67 | +20.94 | none | none |
| S10 | 13.633 | +2.659 | +17.99 | +21.04 | none | none |
| S7 | 13.794 | +2.820 | +19.21 | +22.23 | none | none |
| S11 | 13.994 | +3.020 | +19.38 | +22.60 | none | none |
| S15 | 13.994 | +3.020 | +21.08 | +25.07 | none | none |
| S295 | 10.722 | -0.252 | +25.83 | +29.60 | above 15.6 | above 15.6 |

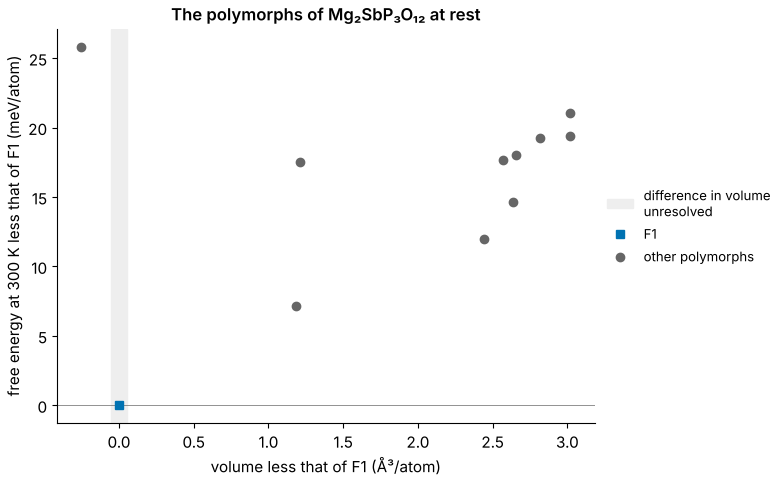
Each polymorph's free energy at 300 K against its static volume, both counted from those of F1. Pressure favours the points to the left.

First order neglects that two polymorphs may compress differently, so it holds only at a pressure that is small beside the bulk modulus. That of F1 is 78.1 GPa, and the order is followed to a fifth of it, 15.6 GPa. No polymorph that is more than 0.5% denser overtakes F1 at 300 K up to 15.6 GPa. Allowing for a volume that is up to 0.055 Å³/atom smaller than calculated, S295 might overtake F1 below 15.6 GPa.

### How far to trust it

The thermal terms are the learned potential's and harmonic, which is poor for a polymorph with soft modes, and nothing here measures their error. The volumes are static ones at rest, so thermal expansion is left out. Only polymorphs that were calculated in DFT are compared, so a denser one that is high at rest would be missed, and so would decomposition into other compounds.
